# Inelastic neutron scattering: KTlV6Ag2Au2O18, polymorph F3-1

The nominal charges in KTlV6Ag2Au2O18 are K +1, Tl +1, V +5, Ag +1, Au +1 and O -2.

The phonons here are calculated in the learned interatomic potential that was used for the structure search.

A neutron that creates a phonon loses that phonon's energy, so the scattering at each momentum transfer Q maps the spectrum. For one mode of angular frequency ω and eigenvector e, the strength is |Σ b·exp(−Q·U·Q/2)·(Q·e)/√m|²·(n + 1)·ħ/(2ω). Σ runs over the primitive cell's N atoms, b is the natural element's coherent scattering length in pymatgen's table, U the atom's mean square displacement, m its mass and n the mode's occupation. The dynamical matrix is taken at Q with the atoms' positions in its phases, so e already holds the phase factor through which the atoms interfere. S(Q, E) is the sum of the strengths in an energy bin, averaged over the directions of Q, and divided by N and by the bin's width. Modes under 0.1 THz are left out.

## Polymorph F3-1

The phonons are the learned potential's, from a supercell of 3180 atoms. In each of 40 shells of Q, 0.25 1/Å thick, 100 vectors were drawn at random. The table gives S(Q, E) in thousandths of fm² per meV and atom, averaged over ranges of Q in 1/Å. Empty rows are skipped. Below the optical modes the scattering comes from few of the vectors, and is the least sure. Warming fills the low modes, but its thermal factor also weakens every one-phonon line, so the warm spectrum can lie under the cold one at high energies.

| Energy (meV) | 20 K, Q 0 to 2 | 20 K, Q 2 to 4 | 20 K, Q 4 to 6 | 20 K, Q 6 to 8 | 20 K, Q 8 to 10 | 300 K, Q 2 to 10 |
| --- | --- | --- | --- | --- | --- | --- |
| 0.0 to 2.6 | 0.2 | 6.5 | 9.5 | 40.1 | 43.7 | 138.6 |
| 2.6 to 5.2 | 3.5 | 40.4 | 94.8 | 181.9 | 271.9 | 382.8 |
| 5.2 to 7.8 | 2.5 | 30.1 | 76.0 | 127.9 | 199.9 | 234.1 |
| 7.8 to 10.4 | 1.3 | 22.1 | 52.4 | 98.1 | 142.2 | 147.1 |
| 10.4 to 13.0 | 1.1 | 15.9 | 40.5 | 71.1 | 101.9 | 90.5 |
| 13.0 to 15.6 | 1.2 | 18.6 | 49.5 | 83.7 | 120.0 | 93.6 |
| 15.6 to 18.2 | 1.1 | 16.4 | 42.3 | 72.1 | 107.2 | 74.0 |
| 18.2 to 20.8 | 1.2 | 17.3 | 42.7 | 72.0 | 103.3 | 66.2 |
| 20.8 to 23.4 | 1.3 | 15.5 | 39.3 | 64.1 | 92.5 | 54.7 |
| 23.4 to 26.0 | 1.3 | 15.1 | 38.4 | 63.7 | 94.9 | 50.8 |
| 26.0 to 28.6 | 1.6 | 16.1 | 40.7 | 71.0 | 102.7 | 52.8 |
| 28.6 to 31.2 | 1.6 | 16.0 | 38.7 | 68.1 | 100.0 | 49.3 |
| 31.2 to 33.9 | 1.2 | 10.7 | 26.7 | 45.1 | 67.7 | 32.4 |
| 33.9 to 36.5 | 0.8 | 7.2 | 17.9 | 32.2 | 46.6 | 21.3 |
| 36.5 to 39.1 | 0.7 | 6.4 | 15.3 | 27.5 | 40.2 | 18.1 |
| 39.1 to 41.7 | 0.9 | 6.8 | 18.0 | 31.7 | 45.6 | 20.2 |
| 41.7 to 44.3 | 1.1 | 7.5 | 18.7 | 33.8 | 49.4 | 21.4 |
| 44.3 to 46.9 | 1.0 | 6.1 | 14.8 | 27.7 | 40.3 | 17.1 |
| 46.9 to 49.5 | 2.1 | 10.8 | 26.5 | 48.8 | 67.8 | 28.9 |
| 49.5 to 52.1 | 1.4 | 6.1 | 15.2 | 27.2 | 40.3 | 16.2 |
| 52.1 to 54.7 | 1.4 | 6.3 | 16.0 | 29.4 | 41.0 | 16.8 |
| 54.7 to 57.3 | 1.3 | 5.7 | 14.5 | 26.0 | 36.7 | 15.0 |
| 57.3 to 59.9 | 1.3 | 4.8 | 13.3 | 24.0 | 35.5 | 14.3 |
| 59.9 to 62.5 | 0.8 | 3.7 | 9.2 | 17.5 | 26.1 | 10.3 |
| 62.5 to 65.1 | 0.4 | 2.2 | 5.4 | 9.4 | 15.0 | 6.1 |
| 65.1 to 67.7 | 0.3 | 1.8 | 4.6 | 8.0 | 13.0 | 5.0 |
| 67.7 to 70.3 | 0.1 | 0.5 | 1.4 | 2.6 | 3.9 | 1.6 |
| 70.3 to 72.9 | 0.0 | 0.3 | 1.1 | 1.5 | 2.3 | 1.0 |
| 72.9 to 75.5 | 0.0 | 0.3 | 0.7 | 1.8 | 2.9 | 1.1 |
| 75.5 to 78.1 | 0.1 | 0.9 | 2.5 | 4.0 | 6.8 | 2.6 |
| 78.1 to 80.7 | 0.0 | 0.4 | 1.0 | 1.7 | 2.3 | 1.0 |
| 80.7 to 83.3 | 0.1 | 1.0 | 2.9 | 4.8 | 7.8 | 3.1 |
| 83.3 to 85.9 | 0.2 | 1.2 | 3.4 | 6.2 | 9.0 | 3.7 |
| 85.9 to 88.5 | 0.2 | 1.4 | 3.8 | 7.0 | 11.1 | 4.4 |
| 88.5 to 91.1 | 0.4 | 1.9 | 5.0 | 10.3 | 14.5 | 6.1 |
| 91.1 to 93.7 | 0.2 | 1.1 | 3.2 | 5.9 | 9.1 | 3.6 |
| 93.7 to 96.3 | 0.3 | 1.7 | 4.7 | 9.2 | 12.8 | 5.2 |
| 96.3 to 99.0 | 0.3 | 1.5 | 3.9 | 7.6 | 10.6 | 4.3 |
| 99.0 to 101.6 | 0.2 | 1.3 | 3.6 | 6.4 | 9.5 | 3.6 |
| 101.6 to 104.2 | 0.1 | 0.9 | 2.2 | 3.9 | 6.0 | 2.2 |
| 104.2 to 106.8 | 0.2 | 1.2 | 3.5 | 6.3 | 8.5 | 3.2 |
| 106.8 to 109.4 | 0.1 | 1.1 | 2.7 | 5.0 | 7.1 | 2.6 |
| 109.4 to 112.0 | 0.5 | 2.5 | 6.5 | 11.2 | 16.7 | 6.0 |
| 112.0 to 114.6 | 0.5 | 2.3 | 6.1 | 10.9 | 15.8 | 5.6 |
| 114.6 to 117.2 | 0.3 | 1.4 | 3.8 | 6.6 | 9.5 | 3.4 |
| 117.2 to 119.8 | 0.2 | 1.0 | 2.6 | 4.5 | 6.4 | 2.3 |
| 119.8 to 122.4 | 0.0 | 0.1 | 0.2 | 0.3 | 0.5 | 0.2 |

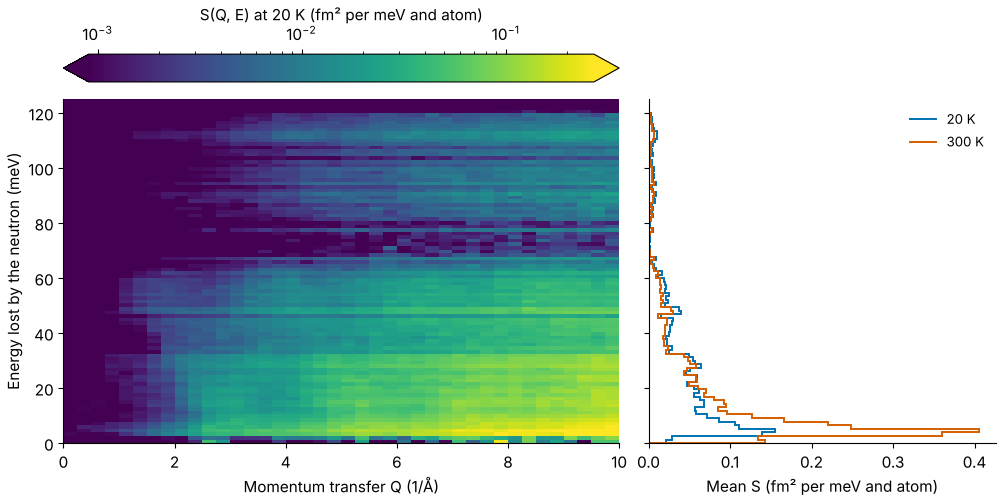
The coherent one-phonon scattering by a powder of F3-1 at 20 K (left, on a logarithmic scale), and its mean over Q from 2 to 10 1/Å at two temperatures (right). The speckle comes from sampling 100 vectors in each shell of Q.

These are the peaks of the mean spectrum at 20 K. A peak is a bin, 1.30 meV wide, that stands over three combined standard errors above the dip between it and any higher one. The search starts after the first bin that lies wholly above 0.1 THz, and at most the ten highest are listed.

| Energy (meV) | THz | S (fm² per meV and atom) | Standard error of S over ten batches of directions |
| --- | --- | --- | --- |
| 4.6 | 1.10 | 0.1552 | ±0.0023 |
| 15.0 | 3.62 | 0.0684 | ±0.0011 |
| 18.9 | 4.56 | 0.0619 | ±0.0013 |
| 24.1 | 5.82 | 0.0597 | ±0.0010 |
| 28.0 | 6.77 | 0.0647 | ±0.0007 |
| 34.5 | 8.34 | 0.0288 | ±0.0006 |
| 44.9 | 10.86 | 0.0296 | ±0.0005 |
| 47.5 | 11.49 | 0.0398 | ±0.0005 |
| 51.4 | 12.44 | 0.0240 | ±0.0005 |
| 54.0 | 13.06 | 0.0249 | ±0.0006 |

## Limits

As a test, six supercells were drawn from the harmonic phonons' own distribution of displacements, with zero-point motion. This is the rms force that the harmonic constants miss in them, as a share of the whole, at the first of 100, 300 and 600 K where it passes 40%. The test's supercell is smaller than the phonons', and has harmonic constants of its own. A large share need not shift an element's mean frequency much.

| T (K) | All atoms of F3-1 | O | K | V | Ag | Au | Tl |
| --- | --- | --- | --- | --- | --- | --- | --- |
| 300 | 26% | 25% | 30% | 25% | 49% | 25% | 69% |

The bars cover the sampling alone. Incoherent scattering, absorption, scattering by several phonons and the modes' widths are left out, as is which Q and E an instrument can reach. For Tl in F3-1 69% of the rms force isn't harmonic at 300 K, so that element's motion is rough from there. No separate long-range electric term is added to the phonons, so the splitting of longitudinal from transverse optical modes is missing at Γ and rough near it.
